# Polymorphs under pressure: Li5H2NO2, polymorph S26

DFT here is VASP in r²SCAN+rVV10.

The nominal charges in Li5H2NO2 are Li +1, H +1, N -3 and O -2.

## The polymorphs of Li5H2NO2 under pressure

Pressure favours the denser polymorph, since its free energy rises at a rate equal to its volume. All are counted from S26, which has the lowest free energy at 300 K among those calculated in DFT, though it need not have the lowest static energy. To first order, one that lies ΔF above it and differs in volume by ΔV overtakes it at P = −ΔF/ΔV, where one GPa times one Å³ is 6.2415 meV. The static energy ΔE gives a second estimate, without vibrations or the orderings' entropy.

No new runs are needed for this. A static energy is that of the polymorph's lowest state, as it was relaxed for the ranking in r²SCAN+rVV10, with no spin–orbit coupling, and a volume is the mean over its states by their shares at 300 K. The free energies are those of the polymorphs' ranking, which adds the learned potential's harmonic vibrations and the orderings' entropy to DFT's energies. A relaxation settles a volume only roughly, so a ΔV within a chosen 0.5%, here 0.039 Å³/atom, is taken to leave the crossing unresolved.

| polymorph | volume (Å³/atom) | ΔV (Å³/atom) | ΔF at 300 K (meV/atom) | static ΔE (meV/atom) | crossing at 300 K (GPa) | static crossing (GPa) |
| --- | --- | --- | --- | --- | --- | --- |
| S26 | 7.759 | 0.000 | 0.00 | 0.00 | — | — |
| S27 | 7.775 | +0.016 | +0.10 | +0.21 | unresolved | unresolved |
| S1 | 7.821 | +0.062 | +0.22 | -1.06 | none | already lower |
| S30 | 7.792 | +0.033 | +0.57 | +0.94 | unresolved | unresolved |
| S25 | 7.697 | -0.062 | +0.98 | -0.87 | 2.53 | already lower |
| S29 | 7.712 | -0.047 | +1.04 | +0.21 | 3.55 | 0.72 |
| S5 | 7.920 | +0.161 | +1.54 | +0.02 | none | none |
| S43 | 7.828 | +0.069 | +1.92 | +2.27 | none | none |
| S12 | 7.950 | +0.191 | +2.00 | +0.58 | none | none |
| S20 | 7.991 | +0.232 | +2.24 | +0.79 | none | none |
| S92 | 7.629 | -0.130 | +11.06 | +9.05 | above 11.8 | 11.15 |
| S250 | 8.852 | +1.093 | +30.35 | +30.56 | none | none |
| S437 | 8.150 | +0.391 | +34.37 | +36.03 | none | none |

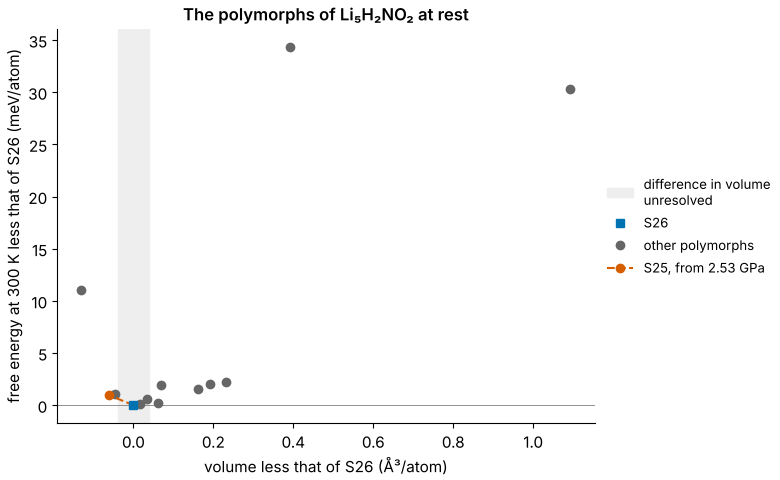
Each polymorph's free energy at 300 K against its static volume, both counted from those of S26. Pressure favours the points to the left. A dashed line leads to each polymorph that takes over, and its steepness is proportional to the pressure at which it does.

First order neglects that two polymorphs may compress differently, so it holds only at a pressure that is small beside the bulk modulus. That of S26 is 59.2 GPa, and the order is followed to a fifth of it, 11.8 GPa. At 300 K, S25 takes over from S26 at 0.98/(0.062 × 6.2415) = 2.53 GPa. Moving their difference in volume by 0.039 either way makes that 1.55 to 6.83 GPa, and each meV per atom of error in their free energies moves it by 2.58 GPa. Allowing for a volume that is up to 0.039 Å³/atom smaller than calculated, S27 and S29 might overtake S26 below 2.53 GPa. Allowing for a volume that is up to 0.039 Å³/atom smaller than calculated, S29 might overtake S25 below 11.8 GPa.

### How far to trust it

The thermal terms are the learned potential's and harmonic, which is poor for a polymorph with soft modes, and nothing here measures their error. The volumes are static ones at rest, so thermal expansion is left out. Only polymorphs that were calculated in DFT are compared, so a denser one that is high at rest would be missed, and so would decomposition into other compounds.
